# Fermi surface and conduction: Fr3Pd5, polymorph S53

The bands are VASP's, in r²SCAN, with a Hubbard U where the polymorph has one.

Fr3Pd5 is treated as an alloy, with no charges.

## Fermi surface and conduction of Fr3Pd5 (S53)

The values are those of state S27, which stands for the polymorph.

The cell, in Å, is the one relaxed in r²SCAN+rVV10, with 16 atoms. Tensors are in its Cartesian frame.

```
    5.2212     0.0090     0.0008
   -0.0354     9.5380    -0.0234
   -1.5000    -0.9513    11.3972
```

The density was found in r²SCAN without spin polarisation or U, in VASP, with plane waves to 500 eV on a 6×4×3 mesh. The levels were then calculated on a 14×8×6 mesh, at 340 distinct points, and BoltzTraP2's Fourier series carried them to a 99×55×45 one. All that took 3137 s on 16 CPUs (AMD EPYC). These are the levels of the 8 bands that come nearest to the Fermi level, in eV from VASP's value of it, at the 120 points where one is nearest.

| k | Band 113 | Band 114 | Band 115 | Band 116 | Band 117 | Band 118 | Band 119 | Band 120 |
| --- | --- | --- | --- | --- | --- | --- | --- | --- |
| (0.286, 0.5, 0) | −0.858 | −0.735 | −0.484 | −0.401 | −0.393 | 0.000 | 0.123 | 0.444 |
| (0.429, 0.5, 0.167) | −0.909 | −0.843 | −0.831 | −0.780 | −0.411 | −0.106 | 0.000 | 0.534 |
| (0.071, 0.25, 0.5) | −0.456 | −0.422 | −0.232 | −0.196 | 0.000 | 0.055 | 0.224 | 0.318 |
| (0.143, 0.375, 0.5) | −0.570 | −0.271 | −0.177 | −0.168 | 0.000 | 0.043 | 0.166 | 0.186 |
| (0.286, 0.5, 0.167) | −0.724 | −0.684 | −0.365 | −0.128 | −0.038 | −0.001 | 0.136 | 0.492 |
| (0.286, −0.125, 0.167) | −0.735 | −0.681 | −0.147 | −0.090 | 0.001 | 0.378 | 0.448 | 0.529 |
| (0.357, −0.25, 0.333) | −0.782 | −0.780 | −0.567 | −0.321 | −0.240 | −0.001 | 0.457 | 0.778 |
| (−0.214, 0.125, 0) | −0.658 | −0.623 | −0.586 | −0.335 | 0.002 | 0.209 | 0.694 | 0.907 |
| (0.357, 0.5, 0.167) | −0.854 | −0.796 | −0.570 | −0.467 | −0.040 | 0.002 | 0.077 | 0.277 |
| (−0.143, 0.125, 0.333) | −0.738 | −0.599 | −0.119 | −0.053 | 0.002 | 0.076 | 0.514 | 0.755 |
| (0, 0.5, 0.333) | −0.599 | −0.556 | −0.376 | −0.101 | −0.002 | 0.078 | 0.275 | 0.307 |
| (0.071, 0, 0.167) | −0.604 | −0.235 | −0.034 | −0.003 | 0.031 | 0.296 | 0.356 | 0.529 |
| (0.286, −0.375, 0.167) | −0.725 | −0.682 | −0.278 | −0.126 | −0.016 | 0.003 | 0.140 | 0.507 |
| (0.286, −0.25, 0.167) | −0.730 | −0.681 | −0.171 | −0.109 | 0.003 | 0.125 | 0.231 | 0.523 |
| (0.143, −0.125, 0.167) | −0.562 | −0.535 | −0.239 | 0.003 | 0.009 | 0.289 | 0.593 | 0.635 |
| (−0.143, 0, 0.333) | −0.737 | −0.598 | −0.111 | −0.044 | 0.003 | 0.376 | 0.466 | 0.617 |
| (−0.071, 0.125, 0.333) | −0.707 | −0.596 | −0.095 | −0.003 | 0.156 | 0.189 | 0.197 | 0.662 |
| (−0.143, −0.125, 0.333) | −0.749 | −0.591 | −0.115 | −0.044 | 0.003 | 0.170 | 0.454 | 0.580 |
| (−0.071, 0.375, 0.5) | −0.473 | −0.461 | −0.375 | −0.161 | −0.140 | 0.003 | 0.217 | 0.319 |
| (0.214, 0.5, 0.5) | −0.602 | −0.422 | −0.275 | −0.171 | −0.003 | 0.104 | 0.132 | 0.565 |
| (0.286, 0, 0.167) | −0.738 | −0.683 | −0.145 | −0.086 | −0.004 | 0.522 | 0.539 | 0.706 |
| (0.071, 0.375, 0) | −0.695 | −0.452 | −0.344 | −0.134 | −0.005 | 0.376 | 0.614 | 0.665 |
| (0.071, 0.125, 0.167) | −0.603 | −0.293 | −0.222 | −0.005 | 0.035 | 0.343 | 0.362 | 0.705 |
| (−0.357, 0.125, 0.167) | −0.848 | −0.809 | −0.710 | −0.577 | −0.378 | −0.198 | −0.005 | 0.691 |
| (0.286, 0.375, 0.167) | −0.729 | −0.685 | −0.317 | −0.123 | −0.018 | −0.005 | 0.216 | 0.488 |
| (0.357, 0.25, 0.333) | −0.786 | −0.780 | −0.544 | −0.363 | −0.287 | 0.005 | 0.532 | 0.774 |
| (−0.214, 0.25, 0.333) | −0.805 | −0.372 | −0.335 | −0.297 | −0.247 | 0.005 | 0.637 | 0.841 |
| (0.143, 0.375, 0.167) | −0.585 | −0.554 | −0.493 | −0.224 | −0.006 | 0.283 | 0.455 | 0.862 |
| (0.143, −0.25, 0.167) | −0.554 | −0.529 | −0.353 | −0.217 | −0.006 | 0.284 | 0.467 | 0.619 |
| (0.357, 0.375, 0.333) | −0.787 | −0.780 | −0.575 | −0.465 | −0.299 | −0.006 | 0.415 | 0.771 |
| (−0.071, 0.375, 0.333) | −0.665 | −0.641 | −0.517 | −0.006 | 0.161 | 0.195 | 0.249 | 0.281 |
| (0.214, 0.125, 0) | −0.657 | −0.621 | −0.579 | −0.323 | −0.007 | 0.197 | 0.813 | 0.916 |
| (0.357, 0.125, 0) | −0.839 | −0.821 | −0.590 | −0.404 | −0.223 | −0.149 | 0.007 | 0.649 |
| (−0.357, 0, 0.167) | −0.847 | −0.803 | −0.698 | −0.574 | −0.379 | −0.172 | −0.007 | 0.838 |
| (−0.286, 0.5, 0.167) | −0.770 | −0.696 | −0.679 | −0.550 | −0.546 | 0.007 | 0.239 | 0.346 |
| (−0.071, 0.25, 0.333) | −0.682 | −0.613 | −0.369 | −0.007 | 0.176 | 0.194 | 0.232 | 0.430 |
| (0, −0.375, 0.333) | −0.555 | −0.538 | −0.399 | −0.156 | 0.007 | 0.083 | 0.275 | 0.307 |
| (−0.143, −0.25, 0.333) | −0.757 | −0.582 | −0.204 | −0.082 | −0.013 | 0.007 | 0.387 | 0.478 |
| (0.143, 0.5, 0.5) | −0.590 | −0.284 | −0.267 | −0.177 | −0.007 | 0.028 | 0.185 | 0.204 |
| (0.071, 0.5, 0) | −0.697 | −0.451 | −0.349 | −0.123 | −0.008 | 0.377 | 0.602 | 0.655 |
| (0.286, 0.125, 0.167) | −0.738 | −0.684 | −0.150 | −0.092 | −0.008 | 0.370 | 0.509 | 0.529 |
| (0.143, 0.25, 0.167) | −0.559 | −0.504 | −0.422 | −0.232 | 0.008 | 0.287 | 0.623 | 0.737 |
| (0.286, 0.25, 0.167) | −0.734 | −0.685 | −0.192 | −0.110 | −0.008 | 0.081 | 0.366 | 0.496 |
| (0.143, 0, 0.333) | −0.449 | −0.236 | −0.100 | −0.008 | 0.207 | 0.247 | 0.486 | 0.650 |
| (−0.143, 0.25, 0.333) | −0.751 | −0.593 | −0.274 | −0.092 | −0.028 | 0.008 | 0.550 | 0.592 |
| (0.071, 0.375, 0.333) | −0.507 | −0.460 | −0.457 | −0.008 | 0.034 | 0.106 | 0.179 | 0.337 |
| (−0.143, 0.375, 0.333) | −0.758 | −0.583 | −0.440 | −0.094 | −0.024 | 0.008 | 0.363 | 0.651 |
| (−0.143, 0.5, 0.333) | −0.759 | −0.575 | −0.481 | −0.093 | −0.014 | 0.008 | 0.259 | 0.615 |
| (−0.071, 0.5, 0.333) | −0.669 | −0.660 | −0.548 | −0.008 | 0.117 | 0.196 | 0.201 | 0.255 |
| (0.143, −0.375, 0.333) | −0.457 | −0.447 | −0.195 | −0.074 | 0.008 | 0.069 | 0.250 | 0.277 |
| (−0.143, −0.375, 0.333) | −0.759 | −0.574 | −0.400 | −0.092 | −0.012 | 0.008 | 0.268 | 0.536 |
| (0.357, 0.375, 0.167) | −0.855 | −0.797 | −0.551 | −0.443 | −0.012 | 0.009 | 0.111 | 0.280 |
| (0, 0, 0.333) | −0.495 | −0.438 | −0.202 | 0.009 | 0.186 | 0.277 | 0.301 | 0.541 |
| (−0.071, −0.375, 0.333) | −0.689 | −0.658 | −0.480 | −0.009 | 0.129 | 0.175 | 0.197 | 0.214 |
| (−0.071, −0.25, 0.333) | −0.713 | −0.637 | −0.283 | −0.009 | 0.131 | 0.179 | 0.195 | 0.273 |
| (0.357, 0.25, 0.167) | −0.855 | −0.795 | −0.497 | −0.408 | 0.010 | 0.104 | 0.200 | 0.290 |
| (0.357, −0.375, 0.167) | −0.855 | −0.793 | −0.538 | −0.458 | −0.013 | 0.010 | 0.100 | 0.285 |
| (0.357, −0.375, 0.333) | −0.783 | −0.780 | −0.592 | −0.412 | −0.296 | −0.010 | 0.373 | 0.779 |
| (0.357, −0.125, 0.333) | −0.782 | −0.780 | −0.537 | −0.311 | −0.107 | 0.010 | 0.615 | 0.772 |
| (−0.143, 0.25, 0.5) | −0.410 | −0.272 | −0.216 | −0.095 | 0.010 | 0.167 | 0.191 | 0.285 |
| (−0.357, 0.375, 0) | −0.840 | −0.824 | −0.668 | −0.478 | −0.350 | −0.166 | −0.011 | 0.279 |
| (0.071, 0, 0.333) | −0.509 | −0.443 | −0.118 | 0.011 | 0.145 | 0.256 | 0.350 | 0.582 |
| (0.143, 0.5, 0.333) | −0.578 | −0.446 | −0.198 | −0.074 | −0.011 | 0.062 | 0.274 | 0.301 |
| (−0.357, 0.25, 0) | −0.836 | −0.820 | −0.625 | −0.443 | −0.331 | −0.159 | 0.012 | 0.427 |
| (0.357, 0.5, 0.333) | −0.786 | −0.780 | −0.596 | −0.485 | −0.300 | −0.012 | 0.362 | 0.773 |
| (0.071, 0.25, 0) | −0.652 | −0.454 | −0.338 | −0.145 | −0.013 | 0.376 | 0.635 | 0.648 |
| (0.143, 0, 0.167) | −0.565 | −0.532 | −0.243 | 0.013 | 0.220 | 0.297 | 0.575 | 0.603 |
| (0.143, 0.125, 0.167) | −0.563 | −0.521 | −0.246 | −0.076 | 0.013 | 0.290 | 0.647 | 0.785 |
| (−0.214, 0.375, 0.5) | −0.548 | −0.416 | −0.279 | −0.148 | 0.013 | 0.086 | 0.205 | 0.580 |
| (0.071, 0.25, 0.167) | −0.612 | −0.585 | −0.207 | −0.014 | 0.040 | 0.354 | 0.450 | 0.573 |
| (0.071, −0.125, 0.167) | −0.606 | −0.240 | −0.219 | −0.014 | 0.039 | 0.286 | 0.356 | 0.567 |
| (0.429, −0.125, 0.167) | −0.910 | −0.844 | −0.790 | −0.701 | −0.399 | 0.014 | 0.143 | 0.620 |
| (−0.071, 0, 0.333) | −0.724 | −0.595 | −0.014 | 0.121 | 0.180 | 0.188 | 0.217 | 0.575 |
| (0.357, 0.125, 0.333) | −0.785 | −0.780 | −0.522 | −0.314 | −0.176 | 0.014 | 0.707 | 0.781 |
| (0.214, 0.25, 0.333) | −0.514 | −0.369 | −0.197 | 0.014 | 0.089 | 0.140 | 0.419 | 0.613 |
| (0.357, 0.25, 0) | −0.843 | −0.824 | −0.630 | −0.414 | −0.277 | −0.157 | −0.015 | 0.414 |
| (−0.143, 0.375, 0.5) | −0.511 | −0.271 | −0.246 | −0.197 | −0.015 | 0.093 | 0.190 | 0.216 |
| (0.429, −0.375, 0.167) | −0.910 | −0.844 | −0.823 | −0.767 | −0.409 | −0.092 | 0.016 | 0.547 |
| (−0.214, −0.375, 0.167) | −0.764 | −0.711 | −0.519 | −0.394 | −0.377 | −0.016 | 0.639 | 0.755 |
| (0.214, −0.375, 0.333) | −0.511 | −0.362 | −0.291 | −0.017 | 0.080 | 0.132 | 0.159 | 0.573 |
| (−0.071, 0.375, 0) | −0.696 | −0.452 | −0.350 | −0.122 | −0.018 | 0.377 | 0.610 | 0.636 |
| (−0.214, 0.375, 0.167) | −0.769 | −0.712 | −0.526 | −0.397 | −0.388 | −0.018 | 0.712 | 0.723 |
| (0.357, 0, 0.333) | −0.783 | −0.780 | −0.519 | −0.310 | −0.074 | 0.018 | 0.781 | 0.802 |
| (0.286, 0.25, 0.333) | −0.633 | −0.604 | −0.221 | −0.181 | −0.019 | 0.422 | 0.478 | 0.504 |
| (0.214, 0.375, 0.333) | −0.513 | −0.383 | −0.349 | −0.019 | 0.106 | 0.113 | 0.216 | 0.643 |
| (−0.214, 0.25, 0.167) | −0.752 | −0.716 | −0.481 | −0.402 | −0.274 | 0.020 | 0.734 | 0.849 |
| (0.429, 0.375, 0.167) | −0.908 | −0.843 | −0.826 | −0.766 | −0.411 | −0.085 | 0.020 | 0.549 |
| (−0.071, −0.125, 0.333) | −0.726 | −0.610 | −0.020 | 0.034 | 0.112 | 0.188 | 0.195 | 0.459 |
| (0.357, −0.25, 0.167) | −0.856 | −0.791 | −0.492 | −0.419 | 0.021 | 0.064 | 0.208 | 0.298 |
| (−0.286, 0.375, 0) | −0.860 | −0.733 | −0.424 | −0.402 | −0.395 | 0.022 | 0.127 | 0.474 |
| (0.357, 0.125, 0.5) | −0.797 | −0.758 | −0.679 | −0.634 | −0.188 | −0.022 | 0.635 | 0.730 |
| (0.357, 0.125, 0.167) | −0.856 | −0.793 | −0.453 | −0.384 | 0.023 | 0.238 | 0.304 | 0.347 |
| (0.143, 0.5, 0.167) | −0.587 | −0.550 | −0.497 | −0.212 | −0.023 | 0.272 | 0.367 | 0.788 |
| (0.143, −0.375, 0.167) | −0.582 | −0.549 | −0.513 | −0.211 | −0.023 | 0.273 | 0.372 | 0.680 |
| (0.357, 0, 0.5) | −0.796 | −0.758 | −0.650 | −0.629 | −0.142 | −0.023 | 0.645 | 0.830 |
| (0.071, 0.125, 0) | −0.457 | −0.393 | −0.324 | −0.152 | −0.024 | 0.376 | 0.621 | 0.648 |
| (0.214, 0, 0.167) | −0.614 | −0.523 | −0.296 | −0.024 | 0.149 | 0.556 | 0.643 | 0.828 |
| (0.214, 0.25, 0.167) | −0.613 | −0.517 | −0.292 | −0.190 | −0.024 | 0.149 | 0.588 | 0.957 |
| (−0.214, 0.5, 0.167) | −0.775 | −0.710 | −0.557 | −0.411 | −0.386 | −0.024 | 0.642 | 0.721 |
| (0.143, −0.125, 0.333) | −0.448 | −0.224 | −0.102 | −0.024 | 0.197 | 0.213 | 0.323 | 0.445 |
| (0.357, 0, 0) | −0.835 | −0.819 | −0.575 | −0.403 | −0.226 | −0.145 | 0.025 | 0.821 |
| (0.214, 0.125, 0.167) | −0.614 | −0.523 | −0.297 | −0.025 | 0.144 | 0.172 | 0.792 | 0.926 |
| (0.214, −0.125, 0.167) | −0.613 | −0.518 | −0.290 | −0.026 | 0.148 | 0.252 | 0.617 | 0.902 |
| (0.071, 0.375, 0.5) | −0.537 | −0.445 | −0.314 | −0.174 | −0.144 | −0.026 | 0.217 | 0.319 |
| (−0.357, 0.125, 0) | −0.834 | −0.819 | −0.589 | −0.413 | −0.280 | −0.150 | 0.027 | 0.655 |
| (0.071, 0.5, 0.333) | −0.502 | −0.470 | −0.462 | −0.047 | −0.027 | 0.090 | 0.166 | 0.336 |
| (0.214, 0.5, 0.333) | −0.512 | −0.421 | −0.347 | −0.027 | 0.062 | 0.125 | 0.151 | 0.621 |
| (0.357, 0.5, 0) | −0.844 | −0.827 | −0.691 | −0.478 | −0.350 | −0.169 | −0.028 | 0.228 |
| (0.071, 0.375, 0.167) | −0.649 | −0.605 | −0.198 | −0.028 | 0.047 | 0.351 | 0.423 | 0.561 |
| (0.071, −0.25, 0.167) | −0.612 | −0.541 | −0.230 | −0.028 | 0.046 | 0.313 | 0.354 | 0.431 |
| (0.214, −0.25, 0.167) | −0.611 | −0.509 | −0.282 | −0.111 | −0.028 | 0.149 | 0.418 | 0.914 |
| (−0.071, 0.25, 0) | −0.649 | −0.453 | −0.347 | −0.131 | −0.029 | 0.377 | 0.621 | 0.628 |
| (0.286, 0.375, 0) | −0.855 | −0.735 | −0.436 | −0.396 | −0.381 | 0.029 | 0.172 | 0.438 |
| (0.357, 0.375, 0) | −0.845 | −0.826 | −0.675 | −0.444 | −0.330 | −0.165 | −0.029 | 0.270 |
| (0.429, 0.25, 0.167) | −0.908 | −0.844 | −0.807 | −0.735 | −0.407 | −0.029 | 0.071 | 0.585 |
| (−0.357, 0.25, 0.167) | −0.850 | −0.822 | −0.741 | −0.582 | −0.384 | −0.229 | −0.029 | 0.483 |
| (0.286, 0.5, 0.5) | −0.654 | −0.598 | −0.540 | −0.403 | 0.029 | 0.161 | 0.365 | 0.443 |
| (0.214, 0.375, 0.167) | −0.612 | −0.507 | −0.425 | −0.283 | −0.030 | 0.148 | 0.404 | 0.987 |
| (0.071, −0.375, 0.333) | −0.502 | −0.484 | −0.469 | −0.076 | −0.030 | 0.093 | 0.166 | 0.336 |
| (−0.214, −0.25, 0.167) | −0.745 | −0.714 | −0.477 | −0.393 | −0.257 | 0.031 | 0.714 | 0.803 |

For the density VASP printed:

```
       N       E                     dE             d eps       ncg     rms          rms(c)
DAV:   1    -0.589522887859E+03   -0.58952E+03   -0.39931E+00 13972   0.142E+01    0.357E+00
DAV:   2    -0.590003242271E+03   -0.48035E+00   -0.56530E+00 17832   0.221E+01    0.675E+00
DAV:   3    -0.589341404187E+03    0.66184E+00   -0.18663E+00 17144   0.124E+01    0.200E+00
DAV:   4    -0.589380666079E+03   -0.39262E-01   -0.24134E-01 16632   0.266E+00    0.181E+00
DAV:   5    -0.589383554379E+03   -0.28883E-02   -0.34912E-02 17096   0.187E+00    0.161E+00
DAV:   6    -0.589386564029E+03   -0.30096E-02   -0.28244E-02 15352   0.151E+00    0.121E+00
DAV:   7    -0.589386782161E+03   -0.21813E-03   -0.40075E-02 16272   0.204E+00    0.101E+00
DAV:   8    -0.589380855434E+03    0.59267E-02   -0.34775E-02 16512   0.172E+00    0.812E-01
DAV:   9    -0.589377980358E+03    0.28751E-02   -0.95951E-03 18504   0.869E-01    0.625E-01
DAV:  10    -0.589376745727E+03    0.12346E-02   -0.36813E-03 16016   0.517E-01    0.451E-01
DAV:  11    -0.589376434539E+03    0.31119E-03   -0.56085E-04 15152   0.159E-01    0.387E-01
DAV:  12    -0.589376079518E+03    0.35502E-03   -0.24533E-04  9976   0.144E-01    0.311E-01
DAV:  13    -0.589375458068E+03    0.62145E-03   -0.39984E-03 15936   0.531E-01    0.551E-02
DAV:  14    -0.589375499520E+03   -0.41452E-04   -0.32615E-04 10336   0.111E-01    0.358E-02
DAV:  15    -0.589375503233E+03   -0.37130E-05   -0.39578E-05  6368   0.523E-02    0.339E-02
DAV:  16    -0.589375505002E+03   -0.17688E-05   -0.19321E-05  6280   0.324E-02
   1 F= -.58937551E+03 E0= -.58935118E+03  d E =-.486443E-01
```

### The Fermi surface

Counting the electrons on the fine mesh at 300 K puts the Fermi level −3 meV from VASP's. The sheets are:

| Band | Share of the zone filled | States per eV and cell | Speed (10⁶ m/s) | Width (eV) |
| --- | --- | --- | --- | --- |
| 115 | 0.998 | 0.150 | 0.29 | 0.91 |
| 116 | 0.929 | 2.45 | 0.31 | 0.92 |
| 117 | 0.645 | 3.41 | 0.44 | 1.12 |
| 118 | 0.349 | 2.23 | 0.49 | 1.28 |
| 119 | 0.080 | 1.17 | 0.59 | 1.18 |

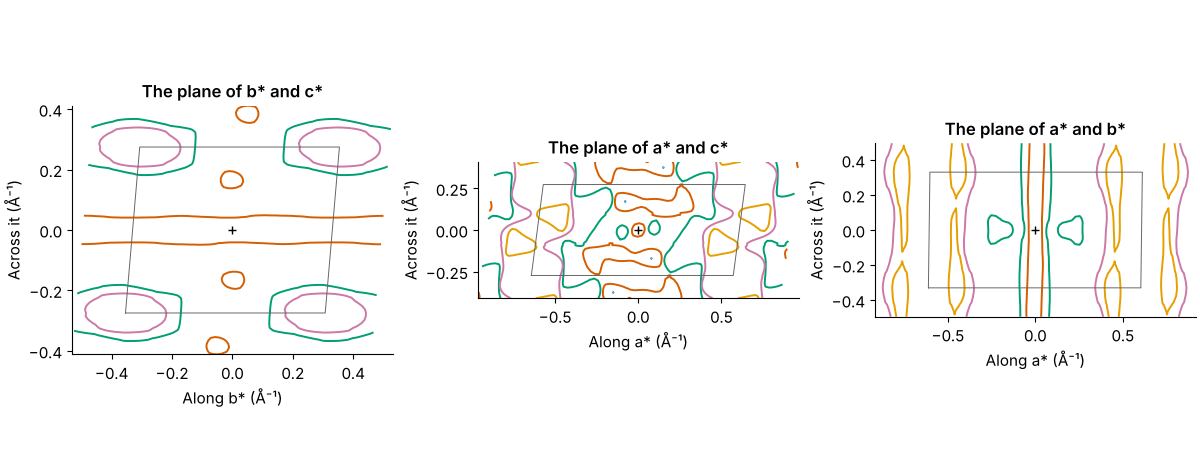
The Fermi surface of Fr3Pd5 (S53), cut by three planes through Γ, which the cross marks. The grey outline is one cell of the reciprocal lattice, whose a*, b* and c* lie along the Cartesian directions (0.99, 0.00, 0.13), (0.00, 1.00, 0.08) and (0.00, 0.00, 1.00). Colours tell the bands apart.

### Conduction

With one time τ between collisions, σ/τ = e² ∑ vv (−∂f/∂E) over a unit volume. At 300 K, in 10¹⁹ S/(m s), it is:

```
   25.435     0.187    -1.134
    0.187     3.432    -1.746
   -1.134    -1.746    23.290
```

Each principal value gives a plasma energy ħ√(σ/τε₀). With one free path λ instead, σ/λ is the same sum with each term over its speed. In 10¹⁴ S/m² it is:

```
    4.798     0.025    -0.194
    0.025     0.902    -0.320
   -0.194    -0.320     4.589
```

5 bands cross the Fermi level, with 0.59 states per eV and atom and a root mean square speed of 0.44×10⁶ m/s. The unscreened plasma energies along the principal axes are 1.3, 3.3 and 3.6 eV. The product of the resistivity and the free path is 29×10⁻¹⁶ Ω m², the inverse of the mean σ/λ, which is for grains side by side.

| T (K) | Fermi level (meV) | States per eV and atom | σ/τ (S/(m s)) | σ/τ on the coarser mesh | S (μV/K) | S on the coarser mesh |
| --- | --- | --- | --- | --- | --- | --- |
| 300 | −3 | 0.588 | 1.74×10²⁰ | 8.15×10¹⁹ | +8.1 | +10.6 |
| 600 | −2 | 0.571 | 1.76×10²⁰ | 8.52×10¹⁹ | +11.0 | +15.1 |
| 900 | −1 | 0.561 | 1.79×10²⁰ | 8.87×10¹⁹ | +11.1 | +16.2 |

### Limits

Two bands touch within 0.1 eV of the Fermi level. The Fourier series rounds that crossing, which tends to make the density of states too high and the speeds too low. Spin–orbit coupling, which is strong on Fr, may split bands and reshape the sheets. A mesh twice as coarse, on the same density, changes the mean σ/τ by 53%, and a Fourier series smooths the places where bands cross. Spin–orbit coupling is left out. The time between collisions wasn't calculated, since that needs the coupling to phonons, so no resistivity is predicted. One time for all carriers often gives a metal's Seebeck coefficient the wrong sign.
